# Inelastic neutron scattering: KY6AgAuBr21, polymorph F2

The nominal charges in KY6AgAuBr21 are K +1, Y +3, Ag +1, Au +1 and Br -1.

The phonons here are calculated in the learned interatomic potential that was used for the structure search.

A neutron that creates a phonon loses that phonon's energy, so the scattering at each momentum transfer Q maps the spectrum. For one mode of angular frequency ω and eigenvector e, the strength is |Σ b·exp(−Q·U·Q/2)·(Q·e)/√m|²·(n + 1)·ħ/(2ω). Σ runs over the primitive cell's N atoms, b is the natural element's coherent scattering length in pymatgen's table, U the atom's mean square displacement, m its mass and n the mode's occupation. The dynamical matrix is taken at Q with the atoms' positions in its phases, so e already holds the phase factor through which the atoms interfere. S(Q, E) is the sum of the strengths in an energy bin, averaged over the directions of Q, and divided by N and by the bin's width. Modes under 0.1 THz are left out.

Polymorph F2 is an ensemble of orderings. This covers ordering F2-1 (P1, 60 atoms) and ordering F2-2 (P1, 60 atoms), which stand for 68% and 32% of its weight at 300 K, each for itself and for any uncalculated orderings that are assigned to it.

## Ordering F2-1

The phonons are the learned potential's, from a supercell of 1200 atoms. In each of 40 shells of Q, 0.25 1/Å thick, 100 vectors were drawn at random. The table gives S(Q, E) in thousandths of fm² per meV and atom, averaged over ranges of Q in 1/Å. Empty rows are skipped. Below the optical modes the scattering comes from few of the vectors, and is the least sure. Warming fills the low modes, but its thermal factor also weakens every one-phonon line, so the warm spectrum can lie under the cold one at high energies.

| Energy (meV) | 20 K, Q 0 to 2 | 20 K, Q 2 to 4 | 20 K, Q 4 to 6 | 20 K, Q 6 to 8 | 20 K, Q 8 to 10 | 300 K, Q 2 to 10 |
| --- | --- | --- | --- | --- | --- | --- |
| 0.0 to 0.8 | 1.2 | 73.4 | 81.5 | 105.2 | 216.7 | 442.7 |
| 0.8 to 1.7 | 12.6 | 156.9 | 290.1 | 493.4 | 738.2 | 1169.6 |
| 1.7 to 2.5 | 18.4 | 202.7 | 466.2 | 826.0 | 1213.6 | 1398.5 |
| 2.5 to 3.3 | 20.9 | 215.6 | 530.1 | 952.8 | 1331.5 | 1284.1 |
| 3.3 to 4.1 | 15.6 | 158.4 | 372.4 | 643.5 | 961.3 | 808.9 |
| 4.1 to 5.0 | 12.2 | 135.9 | 310.6 | 570.9 | 813.7 | 615.3 |
| 5.0 to 5.8 | 12.1 | 117.3 | 297.3 | 527.1 | 771.3 | 498.7 |
| 5.8 to 6.6 | 13.4 | 133.6 | 330.1 | 586.1 | 857.2 | 499.3 |
| 6.6 to 7.4 | 10.9 | 93.1 | 245.8 | 430.4 | 622.9 | 320.6 |
| 7.4 to 8.3 | 7.0 | 58.8 | 156.9 | 292.3 | 376.9 | 187.0 |
| 8.3 to 9.1 | 6.0 | 51.3 | 131.6 | 243.3 | 333.1 | 146.6 |
| 9.1 to 9.9 | 5.1 | 46.7 | 116.2 | 206.1 | 301.8 | 126.0 |
| 9.9 to 10.7 | 2.5 | 28.2 | 78.4 | 127.0 | 185.5 | 81.8 |
| 10.7 to 11.6 | 2.7 | 28.4 | 75.7 | 126.0 | 189.8 | 75.9 |
| 11.6 to 12.4 | 3.1 | 34.2 | 90.4 | 158.2 | 236.7 | 92.5 |
| 12.4 to 13.2 | 2.4 | 27.7 | 69.5 | 117.7 | 188.8 | 70.4 |
| 14.0 to 14.9 | 1.5 | 8.0 | 20.4 | 35.9 | 47.7 | 12.2 |
| 14.9 to 15.7 | 3.1 | 17.3 | 44.2 | 80.8 | 115.5 | 33.5 |
| 15.7 to 16.5 | 7.7 | 46.5 | 121.7 | 224.3 | 303.3 | 100.5 |
| 16.5 to 17.3 | 5.5 | 35.6 | 90.4 | 163.5 | 242.0 | 74.9 |
| 17.3 to 18.2 | 2.5 | 17.6 | 45.1 | 76.5 | 116.6 | 35.7 |
| 18.2 to 19.0 | 1.3 | 6.5 | 16.8 | 30.1 | 41.0 | 11.0 |
| 19.0 to 19.8 | 4.7 | 25.0 | 70.4 | 123.0 | 181.9 | 50.9 |
| 19.8 to 20.6 | 4.5 | 24.9 | 64.1 | 114.5 | 166.0 | 45.5 |
| 20.6 to 21.5 | 2.6 | 11.6 | 28.1 | 52.8 | 78.4 | 22.6 |
| 21.5 to 22.3 | 1.1 | 4.4 | 11.2 | 20.3 | 29.5 | 8.2 |
| 22.3 to 23.1 | 4.1 | 16.2 | 42.4 | 76.1 | 111.2 | 30.5 |
| 23.1 to 23.9 | 2.9 | 11.2 | 30.9 | 55.2 | 82.9 | 22.4 |
| 23.9 to 24.8 | 1.9 | 9.6 | 25.5 | 41.7 | 66.8 | 16.8 |
| 24.8 to 25.6 | 1.8 | 8.7 | 21.7 | 37.2 | 60.9 | 13.4 |
| 25.6 to 26.4 | 2.9 | 12.0 | 31.3 | 58.2 | 87.4 | 21.9 |
| 26.4 to 27.2 | 2.8 | 12.5 | 32.5 | 58.5 | 91.1 | 23.3 |
| 27.2 to 28.1 | 2.5 | 11.7 | 31.4 | 55.0 | 80.9 | 21.6 |
| 28.1 to 28.9 | 2.0 | 9.0 | 24.6 | 45.0 | 66.9 | 17.0 |
| 28.9 to 29.7 | 1.3 | 6.8 | 17.9 | 29.5 | 43.8 | 11.3 |
| 29.7 to 30.6 | 0.6 | 3.4 | 7.6 | 14.9 | 22.2 | 5.1 |
| 30.6 to 31.4 | 0.5 | 2.4 | 6.0 | 10.8 | 17.6 | 3.0 |
| 31.4 to 32.2 | 0.5 | 1.7 | 4.8 | 8.8 | 13.3 | 2.1 |

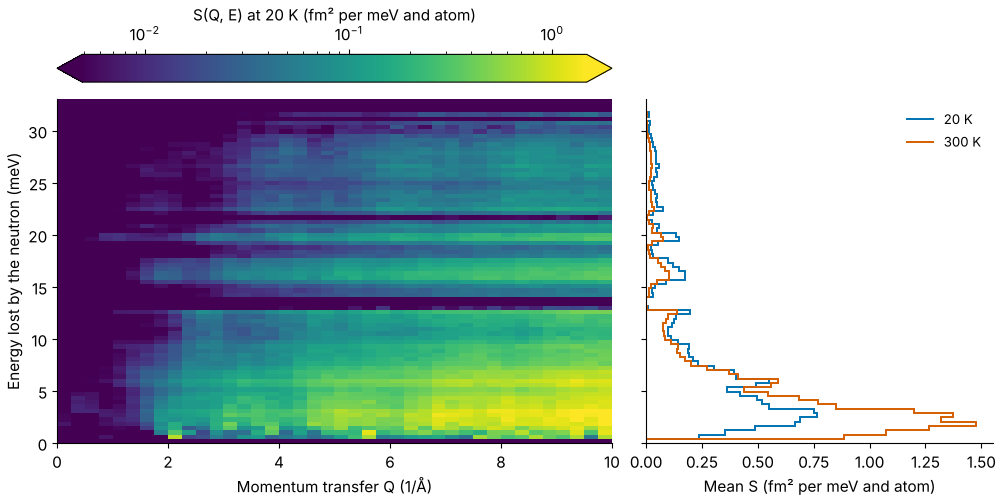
The coherent one-phonon scattering by a powder of ordering F2-1 at 20 K (left, on a logarithmic scale), and its mean over Q from 2 to 10 1/Å at two temperatures (right). The speckle comes from sampling 100 vectors in each shell of Q.

These are the peaks of the mean spectrum at 20 K. A peak is a bin, 0.41 meV wide, that stands over three combined standard errors above the dip between it and any higher one. The search starts after the first bin that lies wholly above 0.1 THz, and at most the ten highest are listed.

| Energy (meV) | THz | S (fm² per meV and atom) | Standard error of S over ten batches of directions |
| --- | --- | --- | --- |
| 2.7 | 0.65 | 0.7640 | ±0.0128 |
| 6.0 | 1.45 | 0.5502 | ±0.0076 |
| 12.6 | 3.04 | 0.1949 | ±0.0061 |
| 15.9 | 3.84 | 0.1745 | ±0.0030 |
| 19.6 | 4.74 | 0.1483 | ±0.0016 |
| 20.8 | 5.04 | 0.0596 | ±0.0015 |
| 22.5 | 5.44 | 0.0736 | ±0.0017 |
| 26.6 | 6.44 | 0.0554 | ±0.0013 |
| 30.8 | 7.44 | 0.0181 | ±0.0008 |
| 31.6 | 7.64 | 0.0143 | ±0.0005 |

## Ordering F2-2

The phonons are the learned potential's, from a supercell of 1200 atoms. In each of 40 shells of Q, 0.25 1/Å thick, 100 vectors were drawn at random. The table gives S(Q, E) in thousandths of fm² per meV and atom, averaged over ranges of Q in 1/Å. Empty rows are skipped. Below the optical modes the scattering comes from few of the vectors, and is the least sure. Warming fills the low modes, but its thermal factor also weakens every one-phonon line, so the warm spectrum can lie under the cold one at high energies.

| Energy (meV) | 20 K, Q 0 to 2 | 20 K, Q 2 to 4 | 20 K, Q 4 to 6 | 20 K, Q 6 to 8 | 20 K, Q 8 to 10 | 300 K, Q 2 to 10 |
| --- | --- | --- | --- | --- | --- | --- |
| 0.0 to 0.8 | 9.3 | 118.7 | 287.2 | 455.5 | 766.4 | 762.7 |
| 0.8 to 1.7 | 21.0 | 270.1 | 452.1 | 835.6 | 1119.2 | 1310.6 |
| 1.7 to 2.5 | 20.3 | 214.3 | 497.0 | 866.2 | 1204.6 | 1163.1 |
| 2.5 to 3.3 | 19.9 | 193.5 | 479.0 | 831.1 | 1204.5 | 989.9 |
| 3.3 to 4.1 | 15.3 | 154.8 | 369.2 | 635.5 | 932.6 | 689.7 |
| 4.1 to 5.0 | 11.6 | 131.7 | 303.8 | 550.6 | 774.3 | 512.2 |
| 5.0 to 5.8 | 12.5 | 124.3 | 295.0 | 534.5 | 775.5 | 430.5 |
| 5.8 to 6.6 | 13.0 | 125.2 | 315.4 | 532.4 | 780.9 | 399.9 |
| 6.6 to 7.4 | 9.8 | 82.2 | 216.8 | 379.8 | 526.3 | 240.3 |
| 7.4 to 8.3 | 7.0 | 58.1 | 152.3 | 277.5 | 366.6 | 147.9 |
| 8.3 to 9.1 | 5.6 | 48.7 | 122.8 | 214.2 | 290.2 | 107.8 |
| 9.1 to 9.9 | 5.4 | 45.1 | 116.0 | 201.7 | 278.2 | 95.7 |
| 9.9 to 10.8 | 3.7 | 35.6 | 91.3 | 152.4 | 213.9 | 72.0 |
| 10.8 to 11.6 | 3.5 | 34.5 | 91.3 | 151.5 | 217.7 | 72.6 |
| 11.6 to 12.4 | 2.5 | 30.5 | 81.0 | 134.4 | 218.1 | 68.9 |
| 12.4 to 13.2 | 1.5 | 22.6 | 55.9 | 94.5 | 142.4 | 48.9 |
| 13.2 to 14.1 | 0.8 | 4.9 | 12.1 | 19.9 | 29.6 | 6.5 |
| 14.1 to 14.9 | 0.8 | 4.1 | 11.3 | 18.4 | 27.9 | 5.8 |
| 14.9 to 15.7 | 2.4 | 13.3 | 32.6 | 57.6 | 73.9 | 19.0 |
| 15.7 to 16.6 | 9.0 | 52.7 | 136.2 | 247.4 | 330.5 | 93.3 |
| 16.6 to 17.4 | 4.9 | 32.7 | 82.2 | 147.7 | 214.9 | 58.1 |
| 17.4 to 18.2 | 2.9 | 19.7 | 49.0 | 79.7 | 122.3 | 32.6 |
| 18.2 to 19.0 | 0.5 | 2.7 | 6.2 | 11.2 | 14.4 | 2.3 |
| 19.0 to 19.9 | 5.0 | 27.0 | 74.2 | 130.3 | 186.5 | 45.2 |
| 19.9 to 20.7 | 4.8 | 25.3 | 64.1 | 115.8 | 167.6 | 39.9 |
| 20.7 to 21.5 | 1.8 | 8.5 | 20.5 | 36.4 | 53.0 | 12.9 |
| 21.5 to 22.3 | 2.2 | 8.7 | 23.7 | 41.2 | 58.6 | 14.5 |
| 22.3 to 23.2 | 3.8 | 14.5 | 37.9 | 66.5 | 99.7 | 24.3 |
| 23.2 to 24.0 | 2.6 | 11.4 | 30.3 | 52.3 | 79.6 | 19.0 |
| 24.0 to 24.8 | 1.6 | 7.8 | 20.3 | 36.6 | 55.4 | 11.9 |
| 24.8 to 25.7 | 1.8 | 8.2 | 21.5 | 36.8 | 54.3 | 12.0 |
| 25.7 to 26.5 | 3.0 | 13.1 | 32.4 | 60.9 | 90.4 | 20.3 |
| 26.5 to 27.3 | 2.6 | 11.2 | 29.6 | 50.3 | 80.8 | 18.3 |
| 27.3 to 28.1 | 2.5 | 11.5 | 30.3 | 53.8 | 77.6 | 18.4 |
| 28.1 to 29.0 | 1.9 | 8.6 | 23.9 | 42.5 | 64.5 | 14.2 |
| 29.0 to 29.8 | 1.2 | 6.0 | 14.5 | 26.3 | 36.1 | 8.2 |
| 29.8 to 30.6 | 0.9 | 4.6 | 11.1 | 20.5 | 28.6 | 6.0 |
| 30.6 to 31.5 | 0.4 | 1.9 | 4.8 | 7.6 | 13.2 | 2.1 |
| 31.5 to 32.3 | 0.5 | 1.7 | 4.9 | 9.0 | 13.4 | 2.0 |

These are the peaks of the mean spectrum at 20 K. A peak is a bin, 0.41 meV wide, that stands over three combined standard errors above the dip between it and any higher one. The search starts after the first bin that lies wholly above 0.1 THz, and at most the ten highest are listed. The spectrum is highest at 0.6 meV, with S = 0.8139 ±0.0248, but that bin doesn't pass this test, so the table omits it.

| Energy (meV) | THz | S (fm² per meV and atom) | Standard error of S over ten batches of directions |
| --- | --- | --- | --- |
| 2.7 | 0.65 | 0.7458 | ±0.0132 |
| 5.6 | 1.35 | 0.5142 | ±0.0050 |
| 9.3 | 2.25 | 0.1840 | ±0.0019 |
| 11.4 | 2.75 | 0.1272 | ±0.0025 |
| 12.6 | 3.05 | 0.1453 | ±0.0032 |
| 15.9 | 3.85 | 0.1957 | ±0.0021 |
| 19.7 | 4.75 | 0.1542 | ±0.0025 |
| 23.0 | 5.55 | 0.0561 | ±0.0014 |
| 25.9 | 6.25 | 0.0514 | ±0.0007 |
| 27.5 | 6.66 | 0.0505 | ±0.0016 |

## Limits

As a test, six supercells were drawn from the harmonic phonons' own distribution of displacements, with zero-point motion. This is the rms force that the harmonic constants miss in them, as a share of the whole, at the first of 100, 300 and 600 K where it passes 40%. The test's supercell is smaller than the phonons', and has harmonic constants of its own. A large share need not shift an element's mean frequency much.

| T (K) | All atoms of ordering F2-1 | K | Br | Y | Ag | Au |
| --- | --- | --- | --- | --- | --- | --- |
| 300 | 33% | 60% | 31% | 28% | 59% | 55% |
| 600 | 46% | 53% | 44% | 38% | 61% | 75% |

| T (K) | All atoms of ordering F2-2 | K | Br | Y | Ag | Au |
| --- | --- | --- | --- | --- | --- | --- |
| 100 | 19% | 25% | 20% | 16% | 53% | 19% |
| 600 | 54% | 61% | 51% | 39% | 90% | 56% |

The bars cover the sampling alone. Incoherent scattering, absorption, scattering by several phonons and the modes' widths are left out, as is which Q and E an instrument can reach. With the force constants interpolated between the supercell's own wave vectors, ordering F2-1 has imaginary modes down to 0.07i THz, which are left out of any sum that meets them. At q = (−1/11, 1/11, −1/11) in the conventional cell's reciprocal axes, interpolation gives 0.07i THz, and a supercell that holds that wave vector gives 0.11 THz. So that mode is an artefact of the interpolation. With the force constants interpolated between the supercell's own wave vectors, ordering F2-2 has imaginary modes down to 0.06i THz, which are left out of any sum that meets them. At q = (−1/14, 1/14, −1/14) in the conventional cell's reciprocal axes, interpolation gives 0.06i THz, and a supercell that holds that wave vector gives 0.09 THz. So that mode is an artefact of the interpolation. In ordering F2-1 46% of the rms force at 600 K isn't harmonic, so its values at that temperature and above are rough. For K in ordering F2-1 60% of the rms force isn't harmonic at 300 K, so that element's motion is rough from there. In ordering F2-2 54% of the rms force at 600 K isn't harmonic, so its values at that temperature and above are rough. For Ag in ordering F2-2 53% of the rms force isn't harmonic at 100 K, so that element's motion is rough from there. No separate long-range electric term is added to the phonons, so the splitting of longitudinal from transverse optical modes is missing at Γ and rough near it.
